# Phonon polaritons: NiH2BrN, polymorph S53

The nominal charges in NiH2BrN are Ni +2, H +1, Br -1 and N -3.

The modes are from r²SCAN+rVV10 with a Hubbard U of 4.32 eV on Ni, and the response to a field from HSE06, in our DFT code. The log of the vibrations tells of the spins and the U.

Light and a polar vibration of the same frequency mix into a phonon polariton. Its wave vector is k = 2πν√ε(ν), where ε(ν) is ε∞ plus each mode's S/(ν₀² − ν²). The strengths S follow from the Born charges and the modes, and are printed in the log of the infrared spectrum.

With ε∞ of 3.881, 3.881 and 3.844 along x, y and z, and without damping, these give the following. A dash marks a negative permittivity, at which no wave travels.

| cm⁻¹ | ε xx | ε yy | ε zz | k/2π along x, y, z's fields (cm⁻¹) |
| --- | --- | --- | --- | --- |
| 55.4 | 8.89 | 8.89 | 7.64 | 165 165 153 |
| 110.4 | 5.77 | 5.77 | 9.21 | 265 265 335 |
| 165.4 | 0.87 | 0.87 | -0.72 | 154 154 – |
| 220.4 | 2.94 | 2.94 | 2.38 | 378 378 340 |
| 275.4 | 3.52 | 3.52 | 3.18 | 516 516 491 |
| 330.4 | 3.79 | 3.79 | 3.51 | 643 643 619 |
| 385.4 | 3.98 | 3.98 | 3.71 | 768 768 742 |
| 440.4 | 4.16 | 4.16 | 3.87 | 898 898 866 |
| 495.4 | 4.43 | 4.43 | 4.06 | 1043 1043 998 |
| 550.4 | 7.02 | 7.02 | 4.49 | 1458 1458 1166 |
| 605.4 | 3.25 | 3.25 | -59.44 | 1092 1092 – |
| 660.4 | 3.76 | 3.76 | 3.02 | 1281 1281 1147 |
| 715.4 | 3.98 | 3.98 | 3.41 | 1427 1427 1320 |
| 770.4 | 4.20 | 4.20 | 3.54 | 1580 1580 1450 |
| 825.4 | 4.68 | 4.68 | 3.62 | 1786 1786 1570 |
| 880.4 | 12.64 | 12.64 | 3.66 | 3130 3130 1685 |
| 935.4 | 2.66 | 2.66 | 3.70 | 1525 1525 1798 |
| 990.4 | 3.29 | 3.29 | 3.72 | 1796 1796 1910 |
| 1045.4 | 3.49 | 3.49 | 3.74 | 1953 1953 2021 |
| 1100.4 | 3.59 | 3.59 | 3.75 | 2086 2086 2131 |
| 1155.4 | 3.66 | 3.66 | 3.76 | 2210 2210 2241 |
| 1210.4 | 3.70 | 3.70 | 3.77 | 2329 2329 2351 |
| 1265.4 | 3.74 | 3.74 | 3.78 | 2447 2447 2460 |
| 1320.4 | 3.77 | 3.77 | 3.79 | 2564 2564 2570 |
| 1375.4 | 3.80 | 3.80 | 3.79 | 2681 2681 2679 |
| 1430.4 | 3.84 | 3.84 | 3.80 | 2802 2802 2788 |
| 1485.4 | 3.91 | 3.91 | 3.80 | 2935 2935 2897 |
| 1540.4 | 4.43 | 4.43 | 3.81 | 3243 3243 3006 |
| 1595.4 | 3.59 | 3.59 | 3.81 | 3022 3022 3114 |
| 1650.4 | 3.72 | 3.72 | 3.81 | 3181 3181 3223 |
| 1705.4 | 3.75 | 3.75 | 3.82 | 3305 3305 3332 |
| 1760.4 | 3.78 | 3.78 | 3.82 | 3421 3421 3440 |
| 1815.4 | 3.79 | 3.79 | 3.82 | 3534 3534 3549 |
| 1870.4 | 3.80 | 3.80 | 3.82 | 3646 3646 3658 |
| 1925.4 | 3.81 | 3.81 | 3.83 | 3758 3758 3766 |
| 1980.4 | 3.82 | 3.82 | 3.83 | 3868 3868 3875 |
| 2035.4 | 3.82 | 3.82 | 3.83 | 3979 3979 3983 |
| 2090.4 | 3.83 | 3.83 | 3.83 | 4089 4089 4092 |
| 2145.4 | 3.83 | 3.83 | 3.83 | 4199 4199 4200 |
| 2200.4 | 3.83 | 3.83 | 3.83 | 4309 4309 4309 |
| 2255.4 | 3.84 | 3.84 | 3.84 | 4419 4419 4417 |
| 2310.4 | 3.84 | 3.84 | 3.84 | 4528 4528 4526 |
| 2365.4 | 3.84 | 3.84 | 3.84 | 4638 4638 4634 |
| 2420.4 | 3.85 | 3.85 | 3.84 | 4747 4747 4743 |
| 2475.4 | 3.85 | 3.85 | 3.84 | 4857 4857 4852 |
| 2530.4 | 3.85 | 3.85 | 3.84 | 4966 4966 4960 |
| 2585.4 | 3.85 | 3.85 | 3.84 | 5076 5076 5069 |
| 2640.4 | 3.86 | 3.86 | 3.85 | 5185 5185 5178 |
| 2695.4 | 3.86 | 3.86 | 3.85 | 5295 5295 5287 |
| 2750.4 | 3.86 | 3.86 | 3.85 | 5405 5405 5396 |
| 2805.4 | 3.86 | 3.86 | 3.85 | 5514 5514 5505 |
| 2860.4 | 3.87 | 3.87 | 3.85 | 5624 5624 5614 |
| 2915.4 | 3.87 | 3.87 | 3.85 | 5734 5734 5724 |
| 2970.4 | 3.87 | 3.87 | 3.86 | 5844 5844 5834 |
| 3025.4 | 3.87 | 3.87 | 3.86 | 5955 5955 5944 |
| 3080.4 | 3.88 | 3.88 | 3.86 | 6066 6066 6055 |
| 3135.4 | 3.88 | 3.88 | 3.87 | 6177 6177 6166 |
| 3190.4 | 3.89 | 3.89 | 3.87 | 6290 6290 6279 |
| 3245.4 | 3.89 | 3.89 | 3.88 | 6405 6405 6393 |
| 3300.4 | 3.91 | 3.91 | 3.89 | 6524 6524 6511 |
| 3355.4 | 3.93 | 3.93 | 3.91 | 6655 6655 6635 |
| 3410.4 | 4.02 | 4.02 | 3.95 | 6838 6838 6775 |
| 3465.4 | 3.02 | 3.02 | 4.05 | 6021 6021 6973 |
| 3520.4 | 3.75 | 3.75 | 7.56 | 6816 6816 9678 |
| 3575.4 | 3.80 | 3.80 | 3.60 | 6972 6972 6784 |
| 3630.4 | 3.82 | 3.82 | 3.72 | 7098 7098 7005 |
| 3685.4 | 3.83 | 3.83 | 3.76 | 7216 7216 7149 |
| 3740.4 | 3.84 | 3.84 | 3.78 | 7330 7330 7274 |
| 3795.4 | 3.84 | 3.84 | 3.79 | 7442 7442 7393 |
| 3850.4 | 3.85 | 3.85 | 3.80 | 7553 7553 7507 |
| 3905.4 | 3.85 | 3.85 | 3.81 | 7664 7664 7620 |
| 3960.4 | 3.85 | 3.85 | 3.81 | 7774 7774 7732 |
| 4015.4 | 3.85 | 3.85 | 3.81 | 7884 7884 7843 |
| 4070.4 | 3.86 | 3.86 | 3.82 | 7993 7993 7953 |
| 4125.4 | 3.86 | 3.86 | 3.82 | 8103 8103 8063 |
| 4180.4 | 3.86 | 3.86 | 3.82 | 8212 8212 8172 |
| 4235.4 | 3.86 | 3.86 | 3.82 | 8321 8321 8281 |
| 4290.4 | 3.86 | 3.86 | 3.82 | 8430 8430 8390 |
| 4345.4 | 3.86 | 3.86 | 3.83 | 8539 8539 8499 |
| 4400.4 | 3.86 | 3.86 | 3.83 | 8648 8648 8608 |

Where some of the whole tensor's principal values are negative and others positive the crystal is hyperbolic, and guides light on cones. These are the ranges over which the number of negative values stays the same, leaving out those narrower than 3 cm⁻¹:

| From (cm⁻¹) | To (cm⁻¹) | Signs |
| --- | --- | --- |
| 93 | 98 | two negative |
| 130 | 134 | two negative |
| 135 | 158 | all three negative |
| 158 | 169 | one principal value negative |
| 562 | 570 | two negative |
| 605 | 615 | one principal value negative |
| 887 | 901 | two negative |

A flat face binds a surface polariton near where ε rises through −1, and a small sphere resonates where it rises through −2. Taking each axis as if it were isotropic, and leaving out crossings that lie within 1 cm⁻¹ of a mode with strength along that axis:

| Axis | ε = −1 (cm⁻¹) | ε = −2 (cm⁻¹) |
| --- | --- | --- |
| x | 101, 153, 569, 898, 1556, 3458 | 100, 149, 568, 896, 1555, 3458 |
| y | 101, 153, 569, 898, 1556, 3458 | 100, 149, 568, 896, 1555, 3458 |
| z | 101, 164, 193, 614, 3526 | 101, 159, 612, 3526 |

With a break of under 0.5 cm⁻¹ taken as none, the widest band in which ε is under −1 is 129.5–152.6 cm⁻¹ along x, 129.5–152.6 cm⁻¹ along y and 134.3–163.9 cm⁻¹ along z. Such a band can end within 1 cm⁻¹ of a mode, and so at a crossing that the table leaves out.

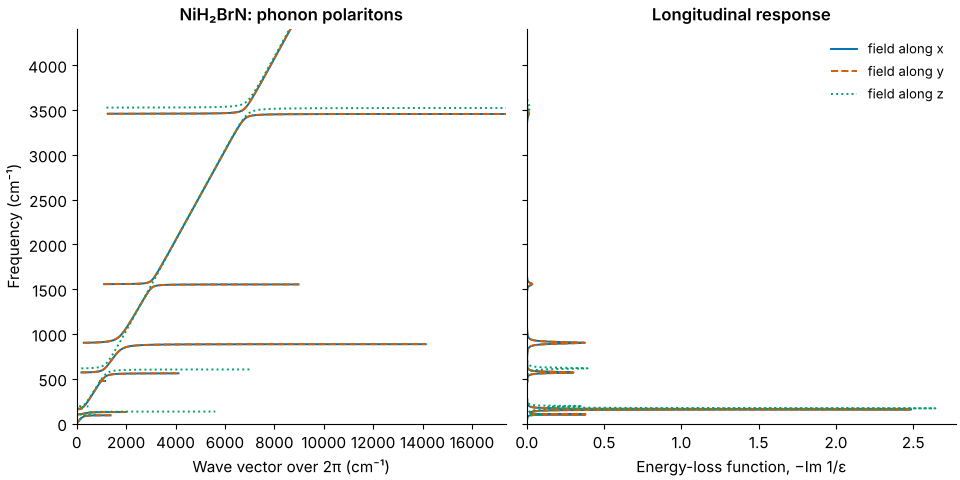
Left: the dispersion of light in polymorph S53 of NiH2BrN, without damping, for a field along each Cartesian axis. No wave travels where a curve is missing. Right: the energy-loss function with the assumed widths, which peaks at the longitudinal frequencies.

The widest ranges over which it is hyperbolic without a break, on a grid with steps of 0.73 cm⁻¹, are 887–901, 158–169 and 605–615 cm⁻¹.
